# Powder patterns and thermal motion: Dy3Au4F13, polymorph S1

DFT here is VASP in r²SCAN+rVV10.

The nominal charges in Dy3Au4F13 are Dy +3, Au +1 and F -1.

The phonons here are calculated in the learned interatomic potential that was used for the structure search.

A powder pattern is how a laboratory would recognise the phase. The lines' places follow from the cell by Bragg's law, λ = 2d sin θ, and their strengths from the structure factor F = Σ f·exp(−2π² g·U·g)·exp(2πi g·r), summed over the atoms. Here g is the reciprocal vector of length 1/d, r an atom's place, U its tensor of mean square displacements, and f its scattering strength. For X-rays f starts at the atomic number and falls with sin θ/λ, and for neutrons it's a fixed length, which doesn't grow with the atomic number. Both come from standard tables for neutral, natural atoms. The wavelength is set to λ = 1.5406 Å (copper Kα₁) throughout.

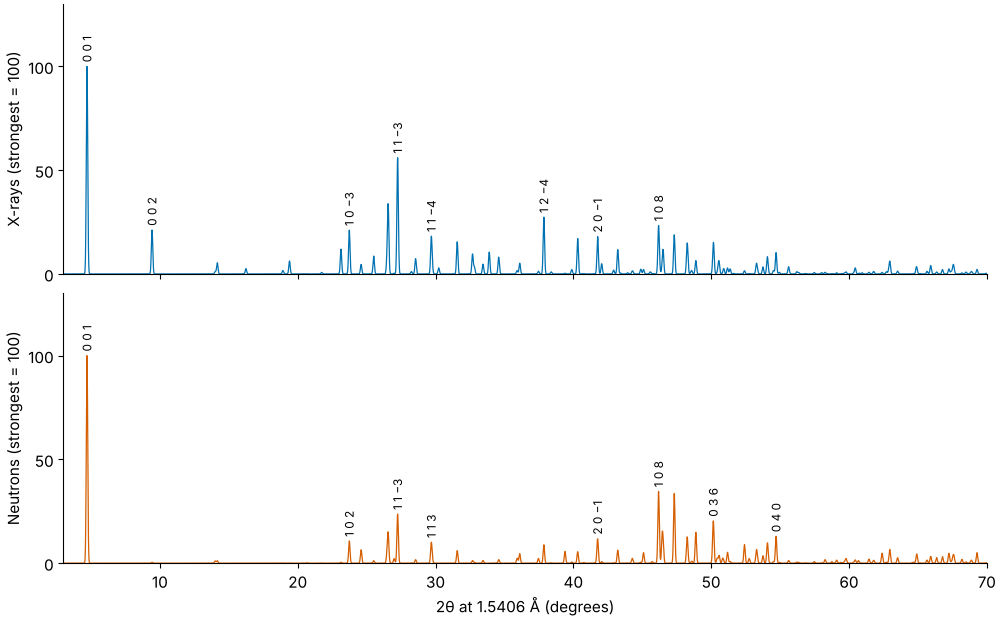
The calculated powder pattern of S1, for X-rays (top) and neutrons (bottom). Lines are given a full width of 0.12°, and some strong peaks are labelled, in the conventional cell of S1, by the reflection that adds the most at their top.

## Polymorph S1

DFT's static cell, in Pm, has a = 4.304, b = 6.674 and c = 18.778 Å, with α = 90.0°, β = 96.6° and γ = 90.0°. The thermal strain comes from the learned potential's phonons in twelve strained cells. To first order it is the elastic compliance times Σ E·γ/V, where E is a mode's energy with its zero-point part, γ its Grüneisen tensor and V the volume. At 300 K that gives 0.42%, 0.48% and 0.47% along a, b and c. The cell then has a = 4.322, b = 6.706 and c = 18.867 Å, with α = 90.0°, β = 96.6° and γ = 90.0°, which is 1.4% larger in volume. The fractional coordinates are left as DFT's.

### Thermal motion

An atom of mass m has U = Σ E·e·e*/(m·ω²), averaged over the mesh's wave vectors and summed over the branches, where E is a mode's energy with its zero-point part and e the atom's part of its eigenvector. These come from the learned potential's harmonic phonons, on a mesh of 14×10×4. A finite mesh misses a little of the longest waves' motion. At 300 K the distinct sites have the following, in Å², with B = 8π²U for the mean.

| Element and Wyckoff letter | x | y | z | Least U | Middle | Greatest | Mean U | B |
| --- | --- | --- | --- | --- | --- | --- | --- | --- |
| F c | 0.8170 | 0.3141 | 0.8528 | 0.0054 | 0.0077 | 0.0114 | 0.0082 | 0.64 |
| F c | 0.4615 | 0.1859 | 0.1409 | 0.0054 | 0.0077 | 0.0114 | 0.0082 | 0.64 |
| F c | 0.9851 | 0.6962 | 0.1969 | 0.0053 | 0.0106 | 0.0133 | 0.0097 | 0.77 |
| F c | 0.2844 | 0.8038 | 0.7968 | 0.0053 | 0.0106 | 0.0133 | 0.0097 | 0.77 |
| F c | 0.1097 | 0.8124 | 0.9671 | 0.0050 | 0.0076 | 0.0110 | 0.0079 | 0.62 |
| F c | 0.6396 | 0.3124 | 0.0267 | 0.0050 | 0.0076 | 0.0110 | 0.0079 | 0.62 |
| F b | 0.1366 | 0.5000 | 0.0755 | 0.0065 | 0.0102 | 0.0109 | 0.0092 | 0.73 |
| F a | 0.5577 | 0.0000 | 0.9182 | 0.0065 | 0.0102 | 0.0109 | 0.0092 | 0.73 |
| F a | 0.0223 | 0.0000 | 0.6096 | 0.0078 | 0.0250 | 0.0254 | 0.0194 | 1.53 |
| F a | 0.7830 | 0.0000 | 0.7413 | 0.0074 | 0.0157 | 0.0230 | 0.0154 | 1.21 |
| F c | 0.2329 | 0.2057 | 0.3221 | 0.0081 | 0.0107 | 0.0223 | 0.0137 | 1.08 |
| F b | 0.9177 | 0.5000 | 0.7287 | 0.0086 | 0.0094 | 0.0141 | 0.0107 | 0.84 |
| F c | 0.4065 | 0.2943 | 0.6717 | 0.0081 | 0.0107 | 0.0223 | 0.0137 | 1.08 |
| F b | 0.9123 | 0.5000 | 0.3844 | 0.0078 | 0.0250 | 0.0254 | 0.0194 | 1.53 |
| F b | 0.3769 | 0.5000 | 0.9039 | 0.0061 | 0.0102 | 0.0105 | 0.0089 | 0.70 |
| F a | 0.9700 | 0.0000 | 0.0898 | 0.0061 | 0.0101 | 0.0105 | 0.0089 | 0.70 |
| F b | 0.5394 | 0.5000 | 0.2524 | 0.0074 | 0.0158 | 0.0230 | 0.0154 | 1.21 |
| F a | 0.6867 | 0.0000 | 0.2650 | 0.0086 | 0.0094 | 0.0141 | 0.0107 | 0.84 |
| Dy a | 0.1639 | 0.0000 | 0.2081 | 0.0039 | 0.0047 | 0.0055 | 0.0047 | 0.37 |
| Dy b | 0.4520 | 0.5000 | 0.7856 | 0.0039 | 0.0048 | 0.0054 | 0.0047 | 0.37 |
| Dy a | 0.4593 | 0.0000 | 0.0379 | 0.0034 | 0.0040 | 0.0052 | 0.0042 | 0.33 |
| Dy b | 0.9181 | 0.5000 | 0.9559 | 0.0034 | 0.0040 | 0.0052 | 0.0042 | 0.33 |
| Dy a | 0.0225 | 0.0000 | 0.8644 | 0.0035 | 0.0043 | 0.0058 | 0.0045 | 0.36 |
| Dy b | 0.6552 | 0.5000 | 0.1293 | 0.0035 | 0.0043 | 0.0058 | 0.0045 | 0.36 |
| Au a | 0.4000 | 0.0000 | 0.6765 | 0.0056 | 0.0064 | 0.0091 | 0.0071 | 0.56 |
| Au b | 0.2217 | 0.5000 | 0.3172 | 0.0056 | 0.0064 | 0.0091 | 0.0071 | 0.56 |
| Au b | 0.8479 | 0.5000 | 0.6113 | 0.0061 | 0.0139 | 0.0162 | 0.0120 | 0.95 |
| Au a | 0.2769 | 0.0000 | 0.4717 | 0.0071 | 0.0173 | 0.0311 | 0.0185 | 1.46 |
| Au c | 0.7849 | 0.2501 | 0.4969 | 0.0085 | 0.0157 | 0.0199 | 0.0147 | 1.16 |
| Au a | 0.7337 | 0.0000 | 0.3827 | 0.0061 | 0.0138 | 0.0162 | 0.0120 | 0.95 |
| Au b | 0.3021 | 0.5000 | 0.5224 | 0.0071 | 0.0173 | 0.0310 | 0.0185 | 1.46 |

| T (K) | Mean U of F | Mean U of Dy | Mean U of Au |
| --- | --- | --- | --- |
| 0 | 0.0038 | 0.0009 | 0.0013 |
| 100 | 0.0051 | 0.0017 | 0.0045 |
| 200 | 0.0078 | 0.0030 | 0.0088 |
| 300 | 0.0110 | 0.0045 | 0.0131 |
| 400 | 0.0142 | 0.0059 | 0.0174 |
| 600 | 0.0209 | 0.0088 | 0.0260 |
| 900 | 0.0311 | 0.0132 | 0.0390 |

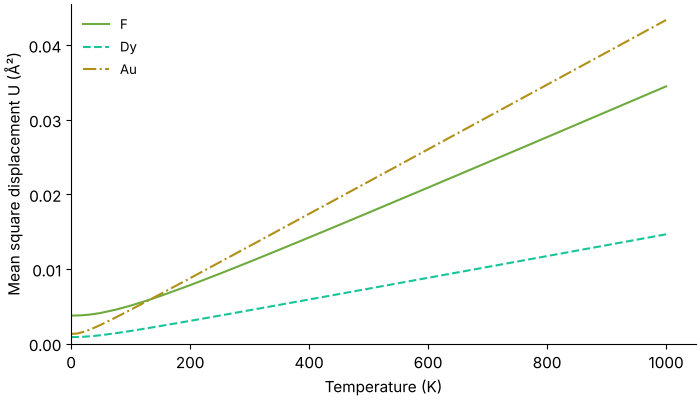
The harmonic mean square displacement along one direction in S1, averaged over directions and over each element's atoms. What remains at 0 K is zero-point motion.

### The strongest X-ray line, worked through

For 0 0 1, d = 18.7417 Å, so 2θ = 4.71° and sin θ/λ = 0.0267 per Å. Each element's sum is over its atoms in the calculated cell of 40, and holds their phases and thermal factors.

| Element | f (electrons) | Sum, real part | Imaginary part |
| --- | --- | --- | --- |
| F | 8.95 | 7.423 | −0.148 |
| Dy | 65.57 | 3.761 | −0.074 |
| Au | 78.66 | −6.331 | 0.120 |

Adding f times each sum gives |F| = 185.0 electrons. The line's strength is |F|² times the number of equivalent reflections, 2, times the Lorentz and polarisation factor (1 + cos²2θ)/(sin²θ·cos θ) = 1180.9. Neutrons have the same form without the factor 1 + cos²2θ.

### Lines

From 2θ = 3.1° to 70°, 135 distinct reflections reach 1% of the strongest for X-rays or for neutrons. Reflections that overlap are listed apart.

| h k l | d (Å) | 2θ (°) | Equivalents | X-ray F (electrons) | X-ray strength (strongest = 100) | Neutron F (fm) | Neutron strength (strongest = 100) |
| --- | --- | --- | --- | --- | --- | --- | --- |
| 0 0 1 | 18.7417 | 4.71 | 2 | 185.0 | 100.0 | 57.2 | 100.0 |
| 0 0 2 | 9.3708 | 9.43 | 2 | 170.9 | 21.2 | 7.3 | 0.4 |
| 0 1 1 | 6.3137 | 14.02 | 4 | 42.8 | 1.2 | 12.3 | 1.1 |
| 0 0 3 | 6.2472 | 14.17 | 2 | 129.9 | 5.4 | 18.3 | 1.1 |
| 0 1 2 | 5.4533 | 16.24 | 4 | 73.3 | 2.6 | 2.8 | 0.0 |
| 0 0 4 | 4.6854 | 18.93 | 2 | 97.3 | 1.7 | 7.5 | 0.1 |
| 0 1 3 | 4.5709 | 19.40 | 4 | 136.8 | 6.2 | 5.3 | 0.1 |
| 0 1 4 | 3.8407 | 23.14 | 4 | 227.1 | 11.9 | 12.7 | 0.4 |
| 0 0 5 | 3.7483 | 23.72 | 2 | 148.3 | 2.4 | 2.3 | 0.0 |
| 1 0 −3 | 3.7451 | 23.74 | 2 | 294.6 | 9.5 | 65.6 | 5.4 |
| 1 0 2 | 3.7435 | 23.75 | 2 | 294.6 | 9.5 | 65.7 | 5.4 |
| 1 1 −1 | 3.6160 | 24.60 | 4 | 106.2 | 2.3 | 37.3 | 3.2 |
| 1 1 0 | 3.6157 | 24.60 | 4 | 106.1 | 2.3 | 37.2 | 3.2 |
| 1 1 −2 | 3.4887 | 25.51 | 4 | 151.4 | 4.3 | 16.3 | 0.6 |
| 1 1 1 | 3.4880 | 25.52 | 4 | 151.0 | 4.3 | 16.3 | 0.6 |
| 1 0 −4 | 3.3640 | 26.47 | 2 | 193.2 | 3.3 | 46.2 | 2.2 |
| 1 0 3 | 3.3624 | 26.49 | 2 | 191.9 | 3.2 | 45.9 | 2.1 |
| 0 2 0 | 3.3528 | 26.56 | 2 | 607.6 | 32.0 | 117.5 | 13.8 |
| 0 2 1 | 3.3004 | 26.99 | 4 | 42.2 | 0.3 | 33.4 | 2.2 |
| 0 1 5 | 3.2719 | 27.23 | 4 | 340.3 | 19.0 | 63.6 | 7.7 |
| 1 1 −3 | 3.2697 | 27.25 | 4 | 341.0 | 19.1 | 65.6 | 8.2 |
| 1 1 2 | 3.2687 | 27.26 | 4 | 342.2 | 19.2 | 65.7 | 8.2 |
| 0 2 2 | 3.1568 | 28.25 | 4 | 87.1 | 1.2 | 7.7 | 0.1 |
| 0 0 6 | 3.1236 | 28.55 | 2 | 314.8 | 7.4 | 43.6 | 1.7 |
| 1 1 −4 | 3.0068 | 29.69 | 4 | 253.4 | 8.8 | 54.6 | 4.8 |
| 1 1 3 | 3.0057 | 29.70 | 4 | 252.2 | 8.7 | 54.5 | 4.8 |
| 1 0 −5 | 2.9997 | 29.76 | 2 | 128.2 | 1.1 | 28.2 | 0.6 |
| 1 0 4 | 2.9983 | 29.77 | 2 | 128.5 | 1.1 | 28.4 | 0.7 |
| 0 2 3 | 2.9542 | 30.23 | 4 | 149.1 | 2.9 | 5.2 | 0.0 |
| 0 1 6 | 2.8315 | 31.57 | 4 | 359.3 | 15.5 | 64.7 | 6.1 |
| 1 1 −5 | 2.7382 | 32.68 | 4 | 207.8 | 4.8 | 21.4 | 0.6 |
| 1 1 4 | 2.7371 | 32.69 | 4 | 208.6 | 4.8 | 21.7 | 0.6 |
| 0 2 4 | 2.7266 | 32.82 | 4 | 172.0 | 3.3 | 16.2 | 0.4 |
| 0 0 7 | 2.6774 | 33.44 | 2 | 263.5 | 3.7 | 38.5 | 1.0 |
| 1 2 −1 | 2.6426 | 33.89 | 4 | 226.1 | 5.3 | 3.9 | 0.0 |
| 1 2 0 | 2.6425 | 33.90 | 4 | 226.6 | 5.3 | 3.9 | 0.0 |
| 1 2 −2 | 2.5917 | 34.58 | 4 | 202.3 | 4.0 | 26.4 | 0.9 |
| 1 2 1 | 2.5914 | 34.59 | 4 | 203.2 | 4.1 | 26.4 | 0.9 |
| 1 2 −3 | 2.4980 | 35.92 | 4 | 67.4 | 0.4 | 32.3 | 1.2 |
| 1 2 2 | 2.4976 | 35.93 | 4 | 67.0 | 0.4 | 32.2 | 1.2 |
| 0 1 7 | 2.4865 | 36.09 | 4 | 25.5 | 0.1 | 37.1 | 1.6 |
| 1 1 −6 | 2.4858 | 36.10 | 4 | 169.9 | 2.6 | 37.3 | 1.6 |
| 1 1 5 | 2.4848 | 36.12 | 4 | 170.2 | 2.6 | 37.0 | 1.5 |
| 1 0 −7 | 2.3991 | 37.46 | 2 | 126.7 | 0.7 | 46.7 | 1.2 |
| 1 0 6 | 2.3980 | 37.47 | 2 | 127.6 | 0.7 | 46.8 | 1.2 |
| 1 2 −4 | 2.3747 | 37.86 | 4 | 413.0 | 13.8 | 65.5 | 4.4 |
| 1 2 3 | 2.3742 | 37.86 | 4 | 412.1 | 13.7 | 65.5 | 4.4 |
| 0 0 8 | 2.3427 | 38.39 | 2 | 160.4 | 1.0 | 17.9 | 0.2 |
| 0 2 6 | 2.2855 | 39.39 | 4 | 65.9 | 0.3 | 76.7 | 5.7 |
| 1 1 −7 | 2.2589 | 39.88 | 4 | 122.2 | 1.1 | 17.4 | 0.3 |
| 1 1 6 | 2.2580 | 39.89 | 4 | 122.9 | 1.1 | 17.7 | 0.3 |
| 1 2 −5 | 2.2356 | 40.31 | 4 | 349.6 | 8.6 | 54.7 | 2.8 |
| 1 2 4 | 2.2350 | 40.32 | 4 | 349.8 | 8.6 | 55.1 | 2.8 |
| 2 0 −1 | 2.1610 | 41.77 | 2 | 735.6 | 17.5 | 156.1 | 10.6 |
| 2 0 −2 | 2.1469 | 42.05 | 2 | 276.5 | 2.4 | 29.3 | 0.4 |
| 2 0 0 | 2.1467 | 42.06 | 2 | 279.8 | 2.5 | 29.6 | 0.4 |
| 1 2 −6 | 2.0918 | 43.22 | 4 | 314.0 | 5.9 | 61.3 | 3.1 |
| 1 2 5 | 2.0912 | 43.23 | 4 | 312.9 | 5.9 | 61.0 | 3.0 |
| 0 3 4 | 2.0174 | 44.89 | 4 | 203.4 | 2.3 | 24.6 | 0.5 |
| 2 1 −3 | 2.0092 | 45.09 | 4 | 139.8 | 1.1 | 57.7 | 2.5 |
| 2 1 1 | 2.0088 | 45.10 | 4 | 139.6 | 1.1 | 58.0 | 2.6 |
| 0 1 9 | 1.9887 | 45.58 | 4 | 137.3 | 1.0 | 0.2 | 0.0 |
| 1 0 −9 | 1.9645 | 46.17 | 2 | 662.3 | 11.4 | 218.2 | 17.3 |
| 1 0 8 | 1.9637 | 46.19 | 2 | 662.0 | 11.3 | 218.0 | 17.3 |
| 2 1 −4 | 1.9539 | 46.44 | 4 | 171.0 | 1.5 | 90.9 | 6.0 |
| 2 1 2 | 1.9534 | 46.45 | 4 | 170.3 | 1.5 | 91.0 | 6.0 |
| 1 2 −7 | 1.9511 | 46.51 | 4 | 324.4 | 5.4 | 73.3 | 3.9 |
| 1 2 6 | 1.9505 | 46.52 | 4 | 325.6 | 5.4 | 73.5 | 3.9 |
| 0 3 5 | 1.9198 | 47.31 | 4 | 363.3 | 6.5 | 130.0 | 11.8 |
| 1 3 −3 | 1.9194 | 47.32 | 4 | 356.4 | 6.2 | 124.1 | 10.8 |
| 1 3 2 | 1.9191 | 47.33 | 4 | 357.5 | 6.3 | 124.3 | 10.8 |
| 1 1 −9 | 1.8852 | 48.23 | 4 | 305.7 | 4.4 | 78.3 | 4.1 |
| 1 1 8 | 1.8846 | 48.25 | 4 | 304.9 | 4.4 | 78.3 | 4.1 |
| 2 1 −5 | 1.8837 | 48.28 | 4 | 287.6 | 3.9 | 64.8 | 2.8 |
| 2 1 3 | 1.8830 | 48.29 | 4 | 286.8 | 3.8 | 64.4 | 2.8 |
| 1 3 −4 | 1.8617 | 48.88 | 4 | 267.6 | 3.3 | 106.3 | 7.5 |
| 1 3 3 | 1.8614 | 48.89 | 4 | 266.3 | 3.2 | 106.0 | 7.4 |
| 1 2 −8 | 1.8181 | 50.14 | 4 | 145.7 | 0.9 | 45.9 | 1.3 |
| 0 3 6 | 1.8178 | 50.15 | 4 | 394.0 | 6.7 | 142.7 | 12.9 |
| 1 2 7 | 1.8175 | 50.15 | 4 | 146.5 | 0.9 | 46.0 | 1.3 |
| 2 2 −1 | 1.8164 | 50.18 | 4 | 430.4 | 7.9 | 97.9 | 6.1 |
| 2 2 −2 | 1.8080 | 50.43 | 4 | 72.6 | 0.2 | 42.7 | 1.1 |
| 2 2 0 | 1.8079 | 50.44 | 4 | 74.2 | 0.2 | 42.6 | 1.1 |
| 0 1 10 | 1.8050 | 50.52 | 4 | 276.3 | 3.2 | 21.4 | 0.3 |
| 2 1 −6 | 1.8035 | 50.57 | 4 | 222.7 | 2.1 | 53.5 | 1.8 |
| 2 1 4 | 1.8028 | 50.59 | 4 | 225.2 | 2.1 | 54.1 | 1.8 |
| 1 0 −10 | 1.7950 | 50.83 | 2 | 73.5 | 0.1 | 60.3 | 1.1 |
| 1 0 9 | 1.7944 | 50.85 | 2 | 76.1 | 0.1 | 60.1 | 1.1 |
| 1 3 −5 | 1.7923 | 50.91 | 4 | 174.3 | 1.3 | 22.5 | 0.3 |
| 1 3 4 | 1.7920 | 50.92 | 4 | 175.0 | 1.3 | 22.8 | 0.3 |
| 2 2 −3 | 1.7833 | 51.18 | 4 | 188.9 | 1.5 | 65.3 | 2.6 |
| 2 2 1 | 1.7831 | 51.19 | 4 | 188.0 | 1.4 | 65.5 | 2.6 |
| 2 0 −7 | 1.7776 | 51.36 | 2 | 247.2 | 1.2 | 36.9 | 0.4 |
| 2 0 5 | 1.7768 | 51.39 | 2 | 248.0 | 1.2 | 37.3 | 0.4 |
| 2 2 −4 | 1.7444 | 52.41 | 4 | 141.9 | 0.8 | 87.3 | 4.5 |
| 2 2 2 | 1.7440 | 52.42 | 4 | 142.3 | 0.8 | 87.4 | 4.5 |
| 1 1 −10 | 1.7340 | 52.75 | 4 | 48.3 | 0.1 | 44.0 | 1.1 |
| 1 1 9 | 1.7334 | 52.77 | 4 | 49.7 | 0.1 | 44.1 | 1.1 |
| 2 1 −7 | 1.7182 | 53.27 | 4 | 255.8 | 2.4 | 71.9 | 3.0 |
| 2 1 5 | 1.7175 | 53.30 | 4 | 253.9 | 2.4 | 71.6 | 2.9 |
| 0 3 7 | 1.7159 | 53.35 | 4 | 40.1 | 0.1 | 54.9 | 1.7 |
| 0 0 11 | 1.7038 | 53.76 | 2 | 430.0 | 3.4 | 112.4 | 3.6 |
| 1 2 −9 | 1.6950 | 54.06 | 4 | 297.2 | 3.2 | 77.0 | 3.3 |
| 1 2 8 | 1.6945 | 54.08 | 4 | 297.1 | 3.2 | 76.9 | 3.3 |
| 2 2 −5 | 1.6938 | 54.10 | 4 | 186.9 | 1.3 | 59.6 | 2.0 |
| 2 2 3 | 1.6934 | 54.12 | 4 | 187.7 | 1.3 | 59.2 | 2.0 |
| 0 4 0 | 1.6764 | 54.71 | 2 | 763.9 | 10.3 | 216.8 | 12.9 |
| 0 1 11 | 1.6513 | 55.61 | 4 | 302.5 | 3.1 | 44.8 | 1.1 |
| 0 0 12 | 1.5618 | 59.10 | 2 | 193.1 | 0.6 | 76.9 | 1.4 |
| 2 1 −9 | 1.5460 | 59.77 | 4 | 132.6 | 0.5 | 49.0 | 1.2 |
| 2 1 7 | 1.5453 | 59.80 | 4 | 132.2 | 0.5 | 49.1 | 1.2 |
| 1 4 −3 | 1.5301 | 60.45 | 4 | 212.3 | 1.3 | 38.6 | 0.7 |
| 1 4 2 | 1.5300 | 60.46 | 4 | 212.4 | 1.3 | 38.7 | 0.7 |
| 1 1 −12 | 1.4872 | 62.39 | 4 | 119.9 | 0.4 | 73.5 | 2.4 |
| 1 1 11 | 1.4867 | 62.41 | 4 | 121.2 | 0.4 | 73.7 | 2.4 |
| 0 4 6 | 1.4771 | 62.86 | 4 | 198.0 | 1.0 | 2.8 | 0.0 |
| 1 3 −9 | 1.4756 | 62.94 | 4 | 253.8 | 1.7 | 71.1 | 2.2 |
| 1 3 8 | 1.4753 | 62.95 | 4 | 253.0 | 1.6 | 71.0 | 2.2 |
| 2 3 −5 | 1.4748 | 62.97 | 4 | 248.9 | 1.6 | 53.8 | 1.3 |
| 2 3 3 | 1.4745 | 62.99 | 4 | 248.5 | 1.6 | 53.6 | 1.3 |
| 0 3 10 | 1.4361 | 64.87 | 4 | 248.4 | 1.5 | 25.5 | 0.3 |
| 2 3 −6 | 1.4354 | 64.91 | 4 | 210.5 | 1.1 | 67.9 | 2.0 |
| 2 3 4 | 1.4351 | 64.93 | 4 | 212.8 | 1.1 | 68.6 | 2.0 |
| 0 2 12 | 1.4157 | 65.93 | 4 | 356.9 | 3.0 | 77.6 | 2.5 |
| 3 1 −2 | 1.4076 | 66.36 | 4 | 144.1 | 0.5 | 56.7 | 1.3 |
| 3 1 −1 | 1.4075 | 66.36 | 4 | 145.5 | 0.5 | 57.1 | 1.3 |
| 3 1 −3 | 1.3997 | 66.78 | 4 | 212.2 | 1.0 | 52.0 | 1.1 |
| 3 1 0 | 1.3996 | 66.79 | 4 | 211.0 | 1.0 | 51.5 | 1.1 |
| 2 3 −7 | 1.3913 | 67.24 | 4 | 232.4 | 1.2 | 77.0 | 2.4 |
| 2 3 5 | 1.3909 | 67.26 | 4 | 230.5 | 1.2 | 76.5 | 2.4 |
| 2 1 −11 | 1.3856 | 67.55 | 4 | 282.1 | 1.8 | 48.6 | 0.9 |
| 2 1 9 | 1.3850 | 67.58 | 4 | 282.9 | 1.8 | 48.7 | 1.0 |
| 3 1 −4 | 1.3844 | 67.61 | 4 | 171.0 | 0.6 | 53.4 | 1.1 |
| 3 1 1 | 1.3842 | 67.63 | 4 | 173.7 | 0.7 | 53.9 | 1.2 |
| 0 3 11 | 1.3550 | 69.29 | 4 | 321.9 | 2.2 | 114.2 | 5.1 |

## Limits

Texture, absorption, anomalous scattering and diffuse scattering are left out. Neutrons are strongly absorbed by natural Dy, and that absorption is left out. With the force constants interpolated between the supercell's own wave vectors, S1 has imaginary modes down to 0.43i THz, which are left out of any sum that meets them. At q = (1/2, 0, 1/2) in the conventional cell's reciprocal axes, interpolation gives 0.43i THz, and a supercell that holds that wave vector gives 0.45i THz. So the structure may distort when cold, and values that hang on the lowest modes are unsure. No separate long-range electric term is added to the phonons, so the splitting of longitudinal from transverse optical modes is missing at Γ and rough near it.
